# Inelastic neutron scattering: TiMn2Se4O2, polymorph S18

The nominal charges in TiMn2Se4O2 are Ti +4, Mn +4, Se -2 and O -2.

The phonons here are calculated in the learned interatomic potential that was used for the structure search.

A neutron that creates a phonon loses that phonon's energy, so the scattering at each momentum transfer Q maps the spectrum. For one mode of angular frequency ω and eigenvector e, the strength is |Σ b·exp(−Q·U·Q/2)·(Q·e)/√m|²·(n + 1)·ħ/(2ω). Σ runs over the primitive cell's N atoms, b is the natural element's coherent scattering length in pymatgen's table, U the atom's mean square displacement, m its mass and n the mode's occupation. The dynamical matrix is taken at Q with the atoms' positions in its phases, so e already holds the phase factor through which the atoms interfere. S(Q, E) is the sum of the strengths in an energy bin, averaged over the directions of Q, and divided by N and by the bin's width. Modes under 0.1 THz are left out.

## Polymorph S18

The phonons are the learned potential's, from a supercell of 2340 atoms. In each of 40 shells of Q, 0.25 1/Å thick, 100 vectors were drawn at random. The table gives S(Q, E) in thousandths of fm² per meV and atom, averaged over ranges of Q in 1/Å. Empty rows are skipped. Below the optical modes the scattering comes from few of the vectors, and is the least sure. Warming fills the low modes, but its thermal factor also weakens every one-phonon line, so the warm spectrum can lie under the cold one at high energies.

| Energy (meV) | 20 K, Q 0 to 2 | 20 K, Q 2 to 4 | 20 K, Q 4 to 6 | 20 K, Q 6 to 8 | 20 K, Q 8 to 10 | 300 K, Q 2 to 10 |
| --- | --- | --- | --- | --- | --- | --- |
| 0.0 to 2.3 | 0.3 | 7.7 | 11.8 | 26.4 | 67.1 | 141.1 |
| 2.3 to 4.6 | 3.5 | 39.7 | 78.1 | 147.2 | 224.9 | 419.1 |
| 4.6 to 7.0 | 7.6 | 61.0 | 145.1 | 263.5 | 413.0 | 539.4 |
| 7.0 to 9.3 | 7.1 | 52.8 | 122.0 | 223.5 | 351.9 | 365.6 |
| 9.3 to 11.6 | 6.1 | 42.8 | 110.1 | 196.7 | 309.4 | 264.1 |
| 11.6 to 13.9 | 6.0 | 39.8 | 103.3 | 186.6 | 287.9 | 215.1 |
| 13.9 to 16.2 | 3.1 | 20.4 | 54.3 | 98.5 | 153.9 | 105.6 |
| 16.2 to 18.6 | 2.0 | 19.0 | 52.8 | 85.7 | 141.8 | 84.6 |
| 18.6 to 20.9 | 2.5 | 24.5 | 63.8 | 104.6 | 165.9 | 96.2 |
| 20.9 to 23.2 | 1.7 | 17.1 | 46.9 | 78.9 | 123.3 | 67.8 |
| 23.2 to 25.5 | 1.1 | 10.8 | 28.4 | 48.3 | 73.8 | 39.4 |
| 25.5 to 27.9 | 1.0 | 8.5 | 22.8 | 39.7 | 58.8 | 30.0 |
| 27.9 to 30.2 | 1.3 | 6.7 | 19.5 | 33.6 | 49.9 | 22.5 |
| 30.2 to 32.5 | 1.7 | 8.1 | 23.0 | 41.7 | 63.2 | 26.5 |
| 32.5 to 34.8 | 1.7 | 9.4 | 25.9 | 48.6 | 66.0 | 29.4 |
| 34.8 to 37.1 | 0.3 | 2.4 | 5.8 | 10.6 | 15.4 | 7.4 |
| 37.1 to 39.5 | 1.3 | 6.8 | 17.4 | 31.9 | 47.4 | 21.0 |
| 39.5 to 41.8 | 0.5 | 2.2 | 6.5 | 11.6 | 16.9 | 7.5 |
| 41.8 to 44.1 | 0.5 | 1.7 | 4.8 | 9.5 | 13.3 | 5.9 |
| 44.1 to 46.4 | 0.2 | 1.0 | 2.7 | 5.0 | 7.5 | 3.3 |
| 46.4 to 48.7 | 0.1 | 1.3 | 3.1 | 5.2 | 7.0 | 3.5 |
| 48.7 to 51.1 | 0.4 | 3.4 | 6.6 | 13.5 | 18.5 | 8.7 |
| 51.1 to 53.4 | 0.1 | 0.7 | 1.5 | 3.8 | 4.3 | 2.1 |
| 53.4 to 55.7 | 0.5 | 2.9 | 7.5 | 15.6 | 23.3 | 10.0 |
| 55.7 to 58.0 | 0.6 | 3.8 | 8.1 | 17.3 | 26.0 | 10.9 |
| 58.0 to 60.4 | 0.3 | 2.6 | 6.7 | 12.2 | 18.3 | 7.8 |
| 60.4 to 62.7 | 0.0 | 0.4 | 0.9 | 1.8 | 3.1 | 1.2 |
| 62.7 to 65.0 | 0.0 | 0.2 | 0.8 | 1.6 | 2.3 | 1.0 |
| 65.0 to 67.3 | 0.1 | 1.0 | 2.6 | 4.9 | 7.2 | 3.0 |
| 67.3 to 69.6 | 0.3 | 1.5 | 5.0 | 9.3 | 10.7 | 5.1 |
| 69.6 to 72.0 | 0.2 | 1.8 | 4.6 | 9.7 | 11.8 | 5.4 |
| 72.0 to 74.3 | 0.0 | 0.1 | 0.3 | 0.6 | 0.7 | 0.3 |
| 74.3 to 76.6 | 0.3 | 3.4 | 8.4 | 15.3 | 22.3 | 9.1 |
| 76.6 to 78.9 | 0.1 | 1.2 | 3.3 | 5.1 | 7.4 | 3.1 |
| 78.9 to 81.2 | 0.1 | 0.5 | 1.5 | 2.8 | 4.2 | 1.6 |
| 81.2 to 83.6 | 0.4 | 2.2 | 5.7 | 10.8 | 15.2 | 6.1 |
| 83.6 to 85.9 | 0.6 | 2.7 | 6.8 | 14.2 | 19.1 | 7.6 |
| 85.9 to 88.2 | 0.4 | 1.6 | 4.3 | 7.3 | 11.0 | 4.4 |
| 88.2 to 90.5 | 0.4 | 1.6 | 4.6 | 8.3 | 12.4 | 4.9 |

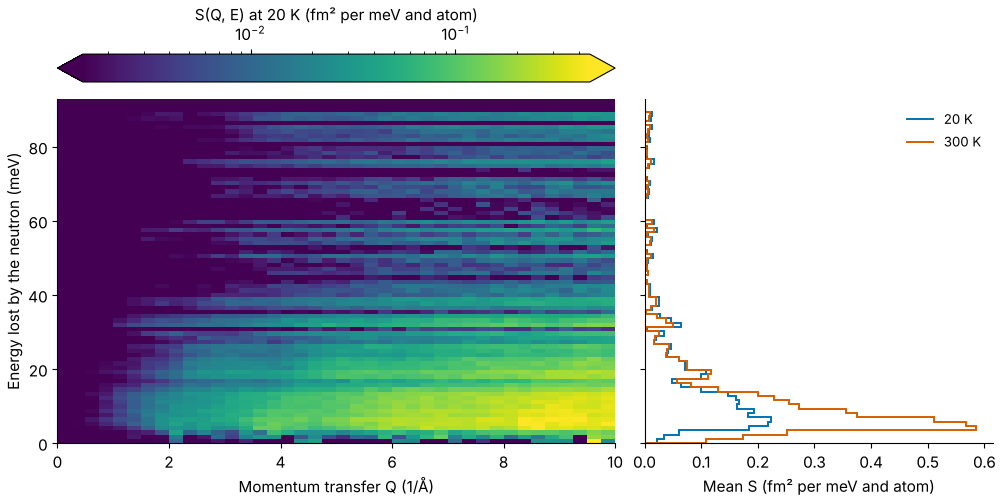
The coherent one-phonon scattering by a powder of S18 at 20 K (left, on a logarithmic scale), and its mean over Q from 2 to 10 1/Å at two temperatures (right). The speckle comes from sampling 100 vectors in each shell of Q.

These are the peaks of the mean spectrum at 20 K. A peak is a bin, 1.16 meV wide, that stands over three combined standard errors above the dip between it and any higher one. The search starts after the first bin that lies wholly above 0.1 THz, and at most the ten highest are listed.

| Energy (meV) | THz | S (fm² per meV and atom) | Standard error of S over ten batches of directions |
| --- | --- | --- | --- |
| 6.4 | 1.54 | 0.2240 | ±0.0052 |
| 19.1 | 4.63 | 0.1082 | ±0.0020 |
| 26.1 | 6.31 | 0.0475 | ±0.0013 |
| 29.6 | 7.16 | 0.0338 | ±0.0008 |
| 31.9 | 7.72 | 0.0643 | ±0.0010 |
| 37.7 | 9.12 | 0.0261 | ±0.0004 |
| 50.5 | 12.21 | 0.0149 | ±0.0006 |
| 57.4 | 13.89 | 0.0218 | ±0.0008 |
| 59.8 | 14.45 | 0.0162 | ±0.0006 |
| 76.0 | 18.38 | 0.0159 | ±0.0004 |

## Limits

As a test, six supercells were drawn from the harmonic phonons' own distribution of displacements, with zero-point motion. This is the rms force that the harmonic constants miss in them, as a share of the whole, at the first of 100, 300 and 600 K where it passes 40%. The test's supercell is smaller than the phonons', and has harmonic constants of its own. A large share need not shift an element's mean frequency much.

| T (K) | All atoms of S18 | O | Ti | Mn | Se |
| --- | --- | --- | --- | --- | --- |
| 600 | 44% | 37% | 41% | 56% | 48% |

The bars cover the sampling alone. Incoherent scattering, absorption, scattering by several phonons and the modes' widths are left out, as is which Q and E an instrument can reach. In S18 44% of the rms force at 600 K isn't harmonic, so its values at that temperature and above are rough. No separate long-range electric term is added to the phonons, so the splitting of longitudinal from transverse optical modes is missing at Γ and rough near it. The potential has no spins, and magnetic scattering is left out.
